# Inelastic neutron scattering: AlCrGaAgBr8O, polymorph F3

The nominal charges in AlCrGaAgBr8O are Al +3, Cr +3, Ga +3, Ag +1, Br -1 and O -2.

The phonons here are calculated in the learned interatomic potential that was used for the structure search.

A neutron that creates a phonon loses that phonon's energy, so the scattering at each momentum transfer Q maps the spectrum. For one mode of angular frequency ω and eigenvector e, the strength is |Σ b·exp(−Q·U·Q/2)·(Q·e)/√m|²·(n + 1)·ħ/(2ω). Σ runs over the primitive cell's N atoms, b is the natural element's coherent scattering length in pymatgen's table, U the atom's mean square displacement, m its mass and n the mode's occupation. The dynamical matrix is taken at Q with the atoms' positions in its phases, so e already holds the phase factor through which the atoms interfere. S(Q, E) is the sum of the strengths in an energy bin, averaged over the directions of Q, and divided by N and by the bin's width. Modes under 0.1 THz are left out.

Polymorph F3 is an ensemble of orderings. This covers ordering F3-4 (P1, 52 atoms), ordering F3-6 (P1, 52 atoms), ordering F3-21 (P1, 52 atoms) and ordering F3-1 (P-1, 26 atoms), which stand for 44%, 42%, 9% and 6% of its weight at 300 K, each for itself and for any uncalculated orderings that are assigned to it.

## Ordering F3-4

The phonons are the learned potential's, from a supercell of 1560 atoms. In each of 40 shells of Q, 0.25 1/Å thick, 100 vectors were drawn at random. The table gives S(Q, E) in thousandths of fm² per meV and atom, averaged over ranges of Q in 1/Å. Empty rows are skipped. Below the optical modes the scattering comes from few of the vectors, and is the least sure. Warming fills the low modes, but its thermal factor also weakens every one-phonon line, so the warm spectrum can lie under the cold one at high energies.

| Energy (meV) | 20 K, Q 0 to 2 | 20 K, Q 2 to 4 | 20 K, Q 4 to 6 | 20 K, Q 6 to 8 | 20 K, Q 8 to 10 | 300 K, Q 2 to 10 |
| --- | --- | --- | --- | --- | --- | --- |
| 0.0 to 2.6 | 13.2 | 154.6 | 373.9 | 591.0 | 847.4 | 1034.2 |
| 2.6 to 5.2 | 16.0 | 134.7 | 332.5 | 556.5 | 816.7 | 545.9 |
| 5.2 to 7.7 | 10.0 | 78.9 | 190.2 | 341.2 | 463.8 | 215.0 |
| 7.7 to 10.3 | 3.2 | 32.3 | 73.6 | 135.4 | 196.2 | 77.6 |
| 10.3 to 12.9 | 4.7 | 40.1 | 97.9 | 173.1 | 249.0 | 83.3 |
| 12.9 to 15.5 | 2.9 | 22.4 | 55.8 | 96.5 | 147.2 | 40.9 |
| 15.5 to 18.1 | 1.9 | 16.2 | 41.6 | 75.3 | 105.9 | 30.3 |
| 18.1 to 20.7 | 1.5 | 12.4 | 30.2 | 53.0 | 78.1 | 21.2 |
| 20.7 to 23.2 | 1.0 | 4.8 | 11.3 | 21.2 | 31.8 | 6.6 |
| 23.2 to 25.8 | 1.3 | 7.8 | 20.3 | 36.1 | 52.1 | 12.0 |
| 25.8 to 28.4 | 0.2 | 1.0 | 2.8 | 5.6 | 7.3 | 1.7 |
| 28.4 to 31.0 | 1.0 | 5.2 | 13.4 | 24.3 | 34.0 | 8.2 |
| 31.0 to 33.6 | 1.5 | 7.5 | 19.2 | 33.1 | 46.9 | 11.8 |
| 33.6 to 36.2 | 0.9 | 4.2 | 11.6 | 21.0 | 29.7 | 6.7 |
| 36.2 to 38.7 | 0.7 | 3.7 | 10.1 | 16.8 | 24.8 | 5.5 |
| 38.7 to 41.3 | 0.6 | 3.2 | 8.8 | 14.3 | 21.1 | 4.4 |
| 41.3 to 43.9 | 0.2 | 0.8 | 2.3 | 4.1 | 5.8 | 1.2 |
| 43.9 to 46.5 | 0.4 | 1.5 | 4.1 | 7.5 | 10.2 | 1.9 |
| 49.1 to 51.6 | 0.1 | 0.4 | 1.2 | 2.2 | 3.1 | 0.6 |
| 51.6 to 54.2 | 0.3 | 1.1 | 3.6 | 5.7 | 8.3 | 1.6 |
| 54.2 to 56.8 | 0.2 | 0.8 | 2.8 | 4.6 | 7.0 | 1.4 |
| 56.8 to 59.4 | 0.1 | 0.4 | 1.1 | 1.9 | 2.8 | 0.5 |
| 59.4 to 62.0 | 0.1 | 0.6 | 2.0 | 3.3 | 5.0 | 1.0 |
| 67.1 to 69.7 | 0.3 | 2.3 | 6.4 | 10.8 | 16.0 | 3.3 |
| 69.7 to 72.3 | 0.3 | 2.0 | 4.9 | 8.8 | 13.1 | 2.7 |
| 72.3 to 74.9 | 0.0 | 0.1 | 0.2 | 0.6 | 0.6 | 0.1 |
| 93.0 to 95.6 | 0.2 | 0.9 | 2.5 | 4.4 | 6.7 | 1.3 |
| 100.7 to 103.3 | 0.1 | 0.5 | 1.2 | 2.5 | 3.4 | 0.7 |
| 103.3 to 105.9 | 0.2 | 1.0 | 2.7 | 4.7 | 6.8 | 1.4 |
| 108.5 to 111.0 | 0.1 | 0.8 | 1.8 | 3.5 | 4.8 | 1.0 |

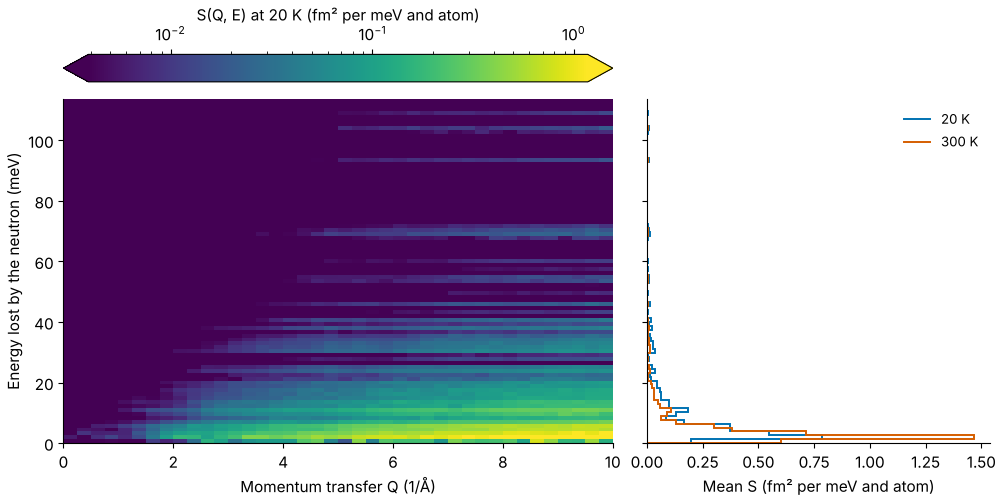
The coherent one-phonon scattering by a powder of ordering F3-4 at 20 K (left, on a logarithmic scale), and its mean over Q from 2 to 10 1/Å at two temperatures (right). The speckle comes from sampling 100 vectors in each shell of Q.

These are the peaks of the mean spectrum at 20 K. A peak is a bin, 1.29 meV wide, that stands over three combined standard errors above the dip between it and any higher one. The search starts after the first bin that lies wholly above 0.1 THz, and at most the ten highest are listed. The spectrum is highest at 1.9 meV, with S = 0.7851 ±0.0113, but that bin doesn't pass this test, so the table omits it.

| Energy (meV) | THz | S (fm² per meV and atom) | Standard error of S over ten batches of directions |
| --- | --- | --- | --- |
| 11.0 | 2.65 | 0.1824 | ±0.0021 |
| 23.9 | 5.78 | 0.0346 | ±0.0006 |
| 27.8 | 6.71 | 0.0084 | ±0.0001 |
| 30.3 | 7.34 | 0.0342 | ±0.0005 |
| 38.1 | 9.21 | 0.0211 | ±0.0004 |
| 40.7 | 9.83 | 0.0161 | ±0.0005 |
| 45.8 | 11.08 | 0.0116 | ±0.0003 |
| 53.6 | 12.96 | 0.0077 | ±0.0002 |
| 69.1 | 16.70 | 0.0128 | ±0.0005 |
| 103.9 | 25.13 | 0.0076 | ±0.0002 |

## Ordering F3-6

The phonons are the learned potential's, from a supercell of 1586 atoms. In each of 40 shells of Q, 0.25 1/Å thick, 100 vectors were drawn at random. The table gives S(Q, E) in thousandths of fm² per meV and atom, averaged over ranges of Q in 1/Å. Empty rows are skipped. Below the optical modes the scattering comes from few of the vectors, and is the least sure. Warming fills the low modes, but its thermal factor also weakens every one-phonon line, so the warm spectrum can lie under the cold one at high energies.

| Energy (meV) | 20 K, Q 0 to 2 | 20 K, Q 2 to 4 | 20 K, Q 4 to 6 | 20 K, Q 6 to 8 | 20 K, Q 8 to 10 | 300 K, Q 2 to 10 |
| --- | --- | --- | --- | --- | --- | --- |
| 0.0 to 2.6 | 13.6 | 158.0 | 358.3 | 605.0 | 844.6 | 1012.0 |
| 2.6 to 5.2 | 15.8 | 134.1 | 332.2 | 549.8 | 806.4 | 538.8 |
| 5.2 to 7.8 | 9.8 | 77.5 | 186.8 | 337.1 | 459.4 | 211.4 |
| 7.8 to 10.4 | 3.4 | 33.8 | 76.7 | 140.7 | 200.0 | 80.3 |
| 10.4 to 13.0 | 4.3 | 36.1 | 87.4 | 155.8 | 223.6 | 74.4 |
| 13.0 to 15.6 | 3.1 | 24.9 | 62.1 | 107.7 | 165.7 | 46.3 |
| 15.6 to 18.2 | 2.0 | 16.9 | 44.1 | 78.6 | 108.9 | 31.6 |
| 18.2 to 20.8 | 1.4 | 11.3 | 27.2 | 47.5 | 71.4 | 18.9 |
| 20.8 to 23.4 | 1.0 | 5.4 | 12.9 | 23.4 | 34.8 | 7.3 |
| 23.4 to 26.0 | 0.9 | 5.8 | 14.9 | 27.0 | 38.6 | 8.9 |
| 26.0 to 28.6 | 0.3 | 1.9 | 5.6 | 11.2 | 14.6 | 3.5 |
| 28.6 to 31.1 | 1.4 | 7.2 | 18.8 | 31.9 | 45.7 | 11.3 |
| 31.1 to 33.7 | 1.3 | 6.4 | 16.5 | 29.7 | 41.8 | 10.2 |
| 33.7 to 36.3 | 0.7 | 2.8 | 8.3 | 14.8 | 21.3 | 4.5 |
| 36.3 to 38.9 | 1.1 | 5.5 | 15.3 | 25.0 | 37.5 | 8.3 |
| 38.9 to 41.5 | 0.3 | 1.7 | 4.6 | 7.9 | 10.6 | 2.2 |
| 41.5 to 44.1 | 0.3 | 1.3 | 3.3 | 6.3 | 9.1 | 1.9 |
| 44.1 to 46.7 | 0.2 | 0.7 | 2.4 | 4.4 | 5.6 | 1.1 |
| 46.7 to 49.3 | 0.0 | 0.1 | 0.1 | 0.3 | 0.3 | 0.1 |
| 49.3 to 51.9 | 0.2 | 0.8 | 2.4 | 4.3 | 6.0 | 1.1 |
| 51.9 to 54.5 | 0.2 | 0.7 | 2.3 | 3.6 | 5.3 | 1.0 |
| 54.5 to 57.1 | 0.0 | 0.2 | 0.5 | 0.9 | 1.0 | 0.2 |
| 57.1 to 59.7 | 0.1 | 0.6 | 1.8 | 2.9 | 4.7 | 0.8 |
| 59.7 to 62.3 | 0.3 | 1.3 | 4.0 | 6.5 | 9.8 | 2.0 |
| 67.5 to 70.1 | 0.0 | 0.2 | 0.7 | 0.7 | 1.2 | 0.3 |
| 70.1 to 72.7 | 0.5 | 3.7 | 9.4 | 16.7 | 24.5 | 5.0 |
| 72.7 to 75.3 | 0.0 | 0.2 | 0.2 | 0.8 | 0.9 | 0.2 |
| 90.8 to 93.4 | 0.2 | 1.3 | 3.7 | 6.4 | 10.0 | 1.9 |
| 93.4 to 96.0 | 0.1 | 0.6 | 1.4 | 2.4 | 3.3 | 0.7 |
| 106.4 to 109.0 | 0.1 | 0.4 | 1.0 | 1.9 | 2.6 | 0.5 |
| 109.0 to 111.6 | 0.2 | 1.1 | 2.7 | 5.0 | 7.0 | 1.4 |

These are the peaks of the mean spectrum at 20 K. A peak is a bin, 1.30 meV wide, that stands over three combined standard errors above the dip between it and any higher one. The search starts after the first bin that lies wholly above 0.1 THz, and at most the ten highest are listed. The spectrum is highest at 1.9 meV, with S = 0.7893 ±0.0110, but that bin doesn't pass this test, so the table omits it.

| Energy (meV) | THz | S (fm² per meV and atom) | Standard error of S over ten batches of directions |
| --- | --- | --- | --- |
| 11.0 | 2.67 | 0.1892 | ±0.0022 |
| 13.6 | 3.29 | 0.1055 | ±0.0010 |
| 17.5 | 4.24 | 0.0697 | ±0.0005 |
| 24.0 | 5.81 | 0.0399 | ±0.0005 |
| 27.9 | 6.75 | 0.0167 | ±0.0003 |
| 30.5 | 7.37 | 0.0389 | ±0.0006 |
| 33.1 | 8.00 | 0.0346 | ±0.0005 |
| 38.3 | 9.26 | 0.0278 | ±0.0006 |
| 40.9 | 9.88 | 0.0117 | ±0.0004 |
| 70.7 | 17.10 | 0.0158 | ±0.0005 |

## Ordering F3-21

The phonons are the learned potential's, from a supercell of 1560 atoms. In each of 40 shells of Q, 0.25 1/Å thick, 100 vectors were drawn at random. The table gives S(Q, E) in thousandths of fm² per meV and atom, averaged over ranges of Q in 1/Å. Empty rows are skipped. Below the optical modes the scattering comes from few of the vectors, and is the least sure. Warming fills the low modes, but its thermal factor also weakens every one-phonon line, so the warm spectrum can lie under the cold one at high energies.

| Energy (meV) | 20 K, Q 0 to 2 | 20 K, Q 2 to 4 | 20 K, Q 4 to 6 | 20 K, Q 6 to 8 | 20 K, Q 8 to 10 | 300 K, Q 2 to 10 |
| --- | --- | --- | --- | --- | --- | --- |
| 0.0 to 2.6 | 14.3 | 161.8 | 374.2 | 623.0 | 877.2 | 1055.5 |
| 2.6 to 5.3 | 15.4 | 131.9 | 330.2 | 544.2 | 794.1 | 525.4 |
| 5.3 to 7.9 | 9.6 | 75.9 | 179.9 | 326.7 | 448.1 | 205.3 |
| 7.9 to 10.5 | 3.6 | 33.9 | 77.5 | 142.1 | 197.2 | 77.2 |
| 10.5 to 13.2 | 4.0 | 37.4 | 91.5 | 160.8 | 233.1 | 78.8 |
| 13.2 to 15.8 | 2.7 | 19.8 | 50.1 | 85.8 | 133.0 | 36.2 |
| 15.8 to 18.5 | 1.9 | 16.7 | 42.2 | 77.2 | 107.5 | 30.5 |
| 18.5 to 21.1 | 1.3 | 10.3 | 24.8 | 43.0 | 63.4 | 17.6 |
| 21.1 to 23.7 | 0.9 | 4.2 | 10.4 | 18.9 | 28.1 | 5.7 |
| 23.7 to 26.4 | 1.3 | 8.1 | 21.3 | 39.1 | 55.9 | 12.6 |
| 29.0 to 31.6 | 0.5 | 2.8 | 7.2 | 14.6 | 19.8 | 4.7 |
| 31.6 to 34.3 | 2.1 | 11.0 | 27.8 | 47.3 | 67.9 | 17.2 |
| 34.3 to 36.9 | 0.7 | 2.9 | 8.2 | 15.4 | 21.4 | 4.4 |
| 36.9 to 39.5 | 1.1 | 5.9 | 16.3 | 26.8 | 39.8 | 8.8 |
| 39.5 to 42.2 | 0.2 | 1.1 | 3.1 | 5.1 | 7.4 | 1.5 |
| 42.2 to 44.8 | 0.4 | 1.2 | 4.1 | 7.4 | 9.9 | 2.0 |
| 44.8 to 47.5 | 0.1 | 0.5 | 1.4 | 2.5 | 3.5 | 0.7 |
| 50.1 to 52.7 | 0.0 | 0.0 | 0.1 | 0.1 | 0.3 | 0.0 |
| 52.7 to 55.4 | 0.5 | 2.0 | 6.1 | 10.7 | 15.6 | 3.1 |
| 55.4 to 58.0 | 0.1 | 0.5 | 1.7 | 2.7 | 4.1 | 0.8 |
| 58.0 to 60.6 | 0.1 | 0.6 | 1.8 | 2.6 | 4.0 | 0.8 |
| 65.9 to 68.6 | 0.2 | 1.4 | 3.6 | 6.5 | 9.4 | 2.0 |
| 68.6 to 71.2 | 0.5 | 3.3 | 8.6 | 14.4 | 22.2 | 4.6 |
| 71.2 to 73.8 | 0.0 | 0.0 | 0.0 | 0.0 | 0.0 | 0.0 |
| 100.2 to 102.8 | 0.4 | 2.2 | 5.7 | 10.4 | 15.4 | 3.0 |
| 102.8 to 105.5 | 0.1 | 1.0 | 2.3 | 4.2 | 5.8 | 1.2 |

These are the peaks of the mean spectrum at 20 K. A peak is a bin, 1.32 meV wide, that stands over three combined standard errors above the dip between it and any higher one. The search starts after the first bin that lies wholly above 0.1 THz, and at most the ten highest are listed. The spectrum is highest at 2.0 meV, with S = 0.8102 ±0.0115, but that bin doesn't pass this test, so the table omits it.

| Energy (meV) | THz | S (fm² per meV and atom) | Standard error of S over ten batches of directions |
| --- | --- | --- | --- |
| 9.9 | 2.39 | 0.1577 | ±0.0018 |
| 17.8 | 4.30 | 0.0700 | ±0.0007 |
| 24.4 | 5.90 | 0.0328 | ±0.0005 |
| 29.7 | 7.17 | 0.0128 | ±0.0003 |
| 32.3 | 7.81 | 0.0620 | ±0.0007 |
| 37.6 | 9.08 | 0.0261 | ±0.0006 |
| 44.2 | 10.68 | 0.0113 | ±0.0004 |
| 53.4 | 12.91 | 0.0124 | ±0.0002 |
| 69.2 | 16.73 | 0.0199 | ±0.0005 |
| 102.2 | 24.70 | 0.0168 | ±0.0005 |

## Ordering F3-1

The phonons are the learned potential's, from a supercell of 1378 atoms. In each of 40 shells of Q, 0.25 1/Å thick, 100 vectors were drawn at random. The table gives S(Q, E) in thousandths of fm² per meV and atom, averaged over ranges of Q in 1/Å. Empty rows are skipped. Below the optical modes the scattering comes from few of the vectors, and is the least sure. Warming fills the low modes, but its thermal factor also weakens every one-phonon line, so the warm spectrum can lie under the cold one at high energies.

| Energy (meV) | 20 K, Q 0 to 2 | 20 K, Q 2 to 4 | 20 K, Q 4 to 6 | 20 K, Q 6 to 8 | 20 K, Q 8 to 10 | 300 K, Q 2 to 10 |
| --- | --- | --- | --- | --- | --- | --- |
| 0.0 to 2.6 | 17.3 | 162.1 | 344.7 | 562.2 | 801.1 | 971.0 |
| 2.6 to 5.2 | 15.6 | 131.4 | 328.7 | 572.2 | 822.4 | 541.5 |
| 5.2 to 7.8 | 9.5 | 80.9 | 190.6 | 331.1 | 463.5 | 214.8 |
| 7.8 to 10.4 | 3.1 | 28.9 | 66.5 | 121.9 | 180.3 | 70.3 |
| 10.4 to 13.0 | 5.1 | 42.9 | 111.2 | 186.8 | 266.3 | 91.7 |
| 13.0 to 15.6 | 2.8 | 22.0 | 50.1 | 89.9 | 130.0 | 37.0 |
| 15.6 to 18.2 | 1.8 | 14.8 | 37.5 | 69.0 | 102.4 | 27.8 |
| 18.2 to 20.7 | 1.7 | 13.5 | 33.2 | 60.7 | 87.5 | 23.5 |
| 20.7 to 23.3 | 0.9 | 4.4 | 11.1 | 19.4 | 29.5 | 6.0 |
| 23.3 to 25.9 | 1.4 | 8.0 | 22.3 | 40.5 | 58.8 | 13.1 |
| 28.5 to 31.1 | 0.6 | 3.1 | 7.9 | 14.6 | 21.8 | 4.9 |
| 31.1 to 33.7 | 2.1 | 10.9 | 28.3 | 48.8 | 66.6 | 17.3 |
| 33.7 to 36.3 | 0.6 | 2.9 | 8.7 | 15.6 | 22.3 | 4.7 |
| 36.3 to 38.9 | 0.6 | 3.6 | 9.8 | 17.1 | 23.2 | 5.5 |
| 38.9 to 41.5 | 0.6 | 2.9 | 8.5 | 14.0 | 19.4 | 3.9 |
| 41.5 to 44.1 | 0.0 | 0.2 | 0.4 | 0.6 | 1.2 | 0.2 |
| 44.1 to 46.7 | 0.5 | 2.0 | 5.5 | 9.5 | 13.5 | 2.5 |
| 51.9 to 54.5 | 0.3 | 1.5 | 4.9 | 7.9 | 10.8 | 2.2 |
| 54.5 to 57.1 | 0.4 | 1.7 | 6.0 | 9.3 | 14.5 | 2.9 |
| 67.4 to 70.0 | 0.7 | 4.5 | 11.5 | 20.2 | 31.4 | 6.2 |
| 70.0 to 72.6 | 0.0 | 0.3 | 0.6 | 1.3 | 2.2 | 0.4 |
| 101.2 to 103.7 | 0.4 | 2.4 | 5.7 | 10.9 | 15.3 | 3.0 |
| 103.7 to 106.3 | 0.2 | 0.8 | 2.1 | 3.6 | 5.4 | 1.1 |

These are the peaks of the mean spectrum at 20 K. A peak is a bin, 1.30 meV wide, that stands over three combined standard errors above the dip between it and any higher one. The search starts after the first bin that lies wholly above 0.1 THz, and at most the ten highest are listed. The spectrum is highest at 1.9 meV, with S = 0.7722 ±0.0170, but that bin doesn't pass this test, so the table omits it.

| Energy (meV) | THz | S (fm² per meV and atom) | Standard error of S over ten batches of directions |
| --- | --- | --- | --- |
| 11.0 | 2.67 | 0.1786 | ±0.0022 |
| 16.2 | 3.92 | 0.0598 | ±0.0013 |
| 18.8 | 4.55 | 0.0605 | ±0.0013 |
| 24.0 | 5.80 | 0.0348 | ±0.0008 |
| 31.8 | 7.68 | 0.0595 | ±0.0013 |
| 38.3 | 9.25 | 0.0215 | ±0.0006 |
| 40.9 | 9.88 | 0.0224 | ±0.0004 |
| 55.1 | 13.33 | 0.0158 | ±0.0004 |
| 69.4 | 16.78 | 0.0177 | ±0.0004 |
| 103.1 | 24.93 | 0.0171 | ±0.0007 |

## Limits

As a test, six supercells were drawn from the harmonic phonons' own distribution of displacements, with zero-point motion. This is the rms force that the harmonic constants miss in them, as a share of the whole, at the first of 100, 300 and 600 K where it passes 40%. The test's supercell is smaller than the phonons', and has harmonic constants of its own. A large share need not shift an element's mean frequency much.

| T (K) | All atoms of ordering F3-4 | O | Al | Cr | Ga | Br | Ag |
| --- | --- | --- | --- | --- | --- | --- | --- |
| 300 | 31% | 23% | 26% | 25% | 32% | 37% | 60% |
| 600 | 44% | 32% | 36% | 29% | 39% | 51% | 73% |

| T (K) | All atoms of ordering F3-6 | O | Al | Cr | Ga | Br | Ag |
| --- | --- | --- | --- | --- | --- | --- | --- |
| 300 | 30% | 23% | 29% | 22% | 26% | 35% | 60% |
| 600 | 43% | 33% | 36% | 30% | 39% | 49% | 74% |

| T (K) | All atoms of ordering F3-21 | O | Ag | Cr | Al | Ga | Br |
| --- | --- | --- | --- | --- | --- | --- | --- |
| 300 | 31% | 22% | 57% | 23% | 28% | 30% | 36% |
| 600 | 42% | 31% | 60% | 33% | 36% | 38% | 48% |

| T (K) | All atoms of ordering F3-1 | O | Al | Cr | Ga | Br | Ag |
| --- | --- | --- | --- | --- | --- | --- | --- |
| 300 | 30% | 23% | 24% | 24% | 29% | 35% | 56% |
| 600 | 44% | 29% | 39% | 31% | 39% | 52% | 68% |

The bars cover the sampling alone. Incoherent scattering, absorption, scattering by several phonons and the modes' widths are left out, as is which Q and E an instrument can reach. In ordering F3-4 44% of the rms force at 600 K isn't harmonic, so its values at that temperature and above are rough. For Ag in ordering F3-4 60% of the rms force isn't harmonic at 300 K, so that element's motion is rough from there. In ordering F3-6 43% of the rms force at 600 K isn't harmonic, so its values at that temperature and above are rough. For Ag in ordering F3-6 60% of the rms force isn't harmonic at 300 K, so that element's motion is rough from there. In ordering F3-21 42% of the rms force at 600 K isn't harmonic, so its values at that temperature and above are rough. For Ag in ordering F3-21 57% of the rms force isn't harmonic at 300 K, so that element's motion is rough from there. In ordering F3-1 44% of the rms force at 600 K isn't harmonic, so its values at that temperature and above are rough. For Ag in ordering F3-1 56% of the rms force isn't harmonic at 300 K, so that element's motion is rough from there. No separate long-range electric term is added to the phonons, so the splitting of longitudinal from transverse optical modes is missing at Γ and rough near it. The potential has no spins, and magnetic scattering is left out.
